# Local structure and the atoms' vibrations: Eu3LuMg, polymorph F3

Eu3LuMg is treated as an alloy, with no charges.

The phonons here are calculated in the learned interatomic potential that was used for the structure search.

Total scattering and X-ray absorption fine structure see distances between atoms, blurred by vibration. Neighbours tend to move together, so the blur is less than their separate motions would give. For two atoms joined by the unit vector d, the mean square relative displacement is σ² = d·U₁·d + d·U₂·d − 2⟨(d·u₁)(d·u₂)⟩, where U is an atom's own mean square displacement and the last term is summed over all the phonons with their phases.

Polymorph F3's values are those of ordering F3-1 (Ama2, 30 atoms) alone. It stands for 100% of the weight at 300 K, which is its own and that of any other orderings that weren't calculated and are assigned to it. It is periodic, so disorder among the sites isn't included.

## Polymorph F3

The phonons are the learned potential's, from a supercell of 1200 atoms and a mesh of 16×14×2 wave vectors. Distances are those of its static structure, with no thermal expansion.

### Near contacts

Each row is a set of contacts that symmetry makes equal, in the first shell of its two elements. Two elements are listed if their shortest distance is within 1.25 times the larger of their nearest-neighbour distances. A shell ends at the widest gap in their distances that begins within 1.35 times the shortest. σ² is in Å². The last column is the share of the two atoms' separate motion at 300 K that their moving together removes.

| Pair | Length (Å) | In the primitive cell | σ² at 20 K | σ² at 100 K | σ² at 200 K | σ² at 300 K | σ² at 450 K | σ² at 600 K | Correlation |
| --- | --- | --- | --- | --- | --- | --- | --- | --- | --- |
| Mg–Mg | 3.573 | 2 | 0.0093 | 0.0142 | 0.0240 | 0.0347 | 0.0511 | 0.0677 | 6% |
| Mg–Mg | 3.574 | 2 | 0.0093 | 0.0142 | 0.0239 | 0.0346 | 0.0510 | 0.0675 | 6% |
| Mg–Mg | 4.012 | 2 | 0.0114 | 0.0198 | 0.0350 | 0.0512 | 0.0759 | 0.1008 | −1% |
| Mg–Mg | 4.016 | 2 | 0.0114 | 0.0197 | 0.0349 | 0.0510 | 0.0756 | 0.1004 | 0% |
| Mg–Mg | 4.505 | 2 | 0.0091 | 0.0130 | 0.0215 | 0.0310 | 0.0455 | 0.0603 | 16% |
| Mg–Mg | 4.506 | 2 | 0.0091 | 0.0130 | 0.0216 | 0.0311 | 0.0457 | 0.0605 | 17% |
| Eu–Mg | 3.414 | 2 | 0.0047 | 0.0066 | 0.0107 | 0.0152 | 0.0223 | 0.0295 | 53% |
| Eu–Mg | 3.415 | 2 | 0.0047 | 0.0066 | 0.0107 | 0.0153 | 0.0224 | 0.0296 | 53% |
| Eu–Mg | 3.432 | 4 | 0.0055 | 0.0080 | 0.0134 | 0.0193 | 0.0284 | 0.0376 | 58% |
| Eu–Mg | 3.434 | 4 | 0.0055 | 0.0080 | 0.0135 | 0.0194 | 0.0286 | 0.0378 | 58% |
| Eu–Mg | 3.524 | 4 | 0.0062 | 0.0097 | 0.0167 | 0.0242 | 0.0358 | 0.0475 | 51% |
| Eu–Mg | 3.526 | 2 | 0.0062 | 0.0097 | 0.0167 | 0.0243 | 0.0360 | 0.0477 | 51% |
| Eu–Mg | 3.527 | 2 | 0.0062 | 0.0097 | 0.0168 | 0.0244 | 0.0361 | 0.0479 | 51% |
| Eu–Mg | 3.528 | 4 | 0.0055 | 0.0082 | 0.0139 | 0.0201 | 0.0296 | 0.0392 | 47% |
| Eu–Mg | 3.530 | 4 | 0.0055 | 0.0083 | 0.0140 | 0.0202 | 0.0298 | 0.0395 | 47% |
| Eu–Mg | 3.778 | 2 | 0.0070 | 0.0130 | 0.0233 | 0.0341 | 0.0506 | 0.0673 | 25% |
| Eu–Mg | 3.781 | 2 | 0.0071 | 0.0131 | 0.0235 | 0.0345 | 0.0512 | 0.0680 | 25% |
| Lu–Mg | 3.254 | 2 | 0.0046 | 0.0061 | 0.0098 | 0.0140 | 0.0205 | 0.0270 | 51% |
| Lu–Mg | 3.254 | 2 | 0.0046 | 0.0061 | 0.0098 | 0.0140 | 0.0204 | 0.0270 | 52% |
| Lu–Mg | 3.278 | 4 | 0.0049 | 0.0067 | 0.0109 | 0.0156 | 0.0229 | 0.0303 | 50% |
| Lu–Mg | 3.278 | 4 | 0.0049 | 0.0067 | 0.0109 | 0.0156 | 0.0229 | 0.0303 | 49% |
| Lu–Mg | 3.347 | 2 | 0.0055 | 0.0079 | 0.0132 | 0.0190 | 0.0281 | 0.0372 | 47% |
| Lu–Mg | 3.348 | 2 | 0.0055 | 0.0079 | 0.0132 | 0.0191 | 0.0281 | 0.0372 | 47% |
| Lu–Mg | 3.350 | 2 | 0.0052 | 0.0077 | 0.0128 | 0.0185 | 0.0272 | 0.0361 | 47% |
| Lu–Mg | 3.350 | 2 | 0.0052 | 0.0077 | 0.0128 | 0.0185 | 0.0272 | 0.0361 | 47% |
| Eu–Eu | 3.875 | 2 | 0.0035 | 0.0082 | 0.0157 | 0.0233 | 0.0348 | 0.0464 | 43% |
| Eu–Eu | 3.876 | 2 | 0.0035 | 0.0083 | 0.0157 | 0.0234 | 0.0349 | 0.0465 | 44% |
| Eu–Eu | 3.939 | 4 | 0.0036 | 0.0086 | 0.0164 | 0.0243 | 0.0363 | 0.0484 | 44% |
| Eu–Eu | 3.945 | 4 | 0.0036 | 0.0087 | 0.0166 | 0.0247 | 0.0369 | 0.0491 | 45% |
| Eu–Eu | 3.946 | 4 | 0.0036 | 0.0086 | 0.0163 | 0.0243 | 0.0363 | 0.0483 | 42% |
| Eu–Eu | 3.947 | 4 | 0.0037 | 0.0090 | 0.0172 | 0.0255 | 0.0381 | 0.0508 | 46% |
| Eu–Eu | 3.949 | 4 | 0.0037 | 0.0090 | 0.0172 | 0.0256 | 0.0382 | 0.0509 | 47% |
| Eu–Eu | 3.949 | 4 | 0.0037 | 0.0090 | 0.0172 | 0.0255 | 0.0381 | 0.0508 | 46% |
| Eu–Eu | 3.949 | 4 | 0.0036 | 0.0087 | 0.0166 | 0.0246 | 0.0368 | 0.0490 | 43% |
| Eu–Eu | 3.965 | 2 | 0.0035 | 0.0084 | 0.0160 | 0.0238 | 0.0356 | 0.0474 | 37% |
| Eu–Eu | 3.968 | 2 | 0.0036 | 0.0085 | 0.0163 | 0.0242 | 0.0361 | 0.0481 | 38% |
| Eu–Eu | 3.994 | 2 | 0.0038 | 0.0093 | 0.0179 | 0.0266 | 0.0397 | 0.0528 | 39% |
| Eu–Eu | 3.995 | 2 | 0.0038 | 0.0094 | 0.0181 | 0.0269 | 0.0403 | 0.0536 | 41% |
| Eu–Eu | 4.011 | 2 | 0.0037 | 0.0092 | 0.0177 | 0.0263 | 0.0392 | 0.0522 | 38% |
| Eu–Eu | 4.012 | 2 | 0.0039 | 0.0098 | 0.0187 | 0.0279 | 0.0417 | 0.0555 | 30% |
| Eu–Eu | 4.013 | 2 | 0.0039 | 0.0098 | 0.0188 | 0.0279 | 0.0417 | 0.0556 | 41% |
| Eu–Eu | 4.013 | 2 | 0.0039 | 0.0098 | 0.0188 | 0.0280 | 0.0418 | 0.0557 | 30% |
| Eu–Eu | 4.014 | 4 | 0.0039 | 0.0098 | 0.0188 | 0.0280 | 0.0419 | 0.0557 | 40% |
| Eu–Eu | 4.014 | 4 | 0.0039 | 0.0097 | 0.0186 | 0.0277 | 0.0415 | 0.0552 | 39% |
| Eu–Eu | 4.015 | 2 | 0.0039 | 0.0098 | 0.0188 | 0.0280 | 0.0419 | 0.0558 | 40% |
| Eu–Eu | 4.015 | 2 | 0.0039 | 0.0098 | 0.0188 | 0.0280 | 0.0419 | 0.0557 | 30% |
| Eu–Eu | 4.016 | 2 | 0.0039 | 0.0098 | 0.0189 | 0.0281 | 0.0420 | 0.0559 | 29% |
| Eu–Eu | 4.019 | 2 | 0.0038 | 0.0096 | 0.0185 | 0.0275 | 0.0411 | 0.0547 | 39% |
| Eu–Eu | 4.025 | 2 | 0.0043 | 0.0116 | 0.0225 | 0.0335 | 0.0501 | 0.0667 | 26% |
| Eu–Eu | 4.026 | 4 | 0.0038 | 0.0096 | 0.0185 | 0.0275 | 0.0412 | 0.0548 | 38% |
| Eu–Eu | 4.029 | 2 | 0.0039 | 0.0098 | 0.0188 | 0.0280 | 0.0418 | 0.0557 | 38% |
| Eu–Eu | 4.029 | 2 | 0.0039 | 0.0099 | 0.0191 | 0.0284 | 0.0424 | 0.0565 | 39% |
| Eu–Eu | 4.030 | 2 | 0.0039 | 0.0100 | 0.0192 | 0.0286 | 0.0428 | 0.0570 | 39% |
| Eu–Eu | 4.030 | 4 | 0.0039 | 0.0099 | 0.0191 | 0.0284 | 0.0425 | 0.0566 | 39% |
| Eu–Eu | 4.034 | 2 | 0.0039 | 0.0099 | 0.0191 | 0.0284 | 0.0425 | 0.0566 | 38% |
| Eu–Eu | 4.034 | 2 | 0.0039 | 0.0098 | 0.0188 | 0.0280 | 0.0418 | 0.0557 | 36% |
| Eu–Eu | 4.037 | 2 | 0.0040 | 0.0102 | 0.0197 | 0.0293 | 0.0438 | 0.0583 | 39% |
| Eu–Eu | 4.086 | 2 | 0.0041 | 0.0105 | 0.0202 | 0.0301 | 0.0450 | 0.0599 | 35% |
| Eu–Eu | 4.089 | 2 | 0.0041 | 0.0107 | 0.0206 | 0.0306 | 0.0458 | 0.0610 | 36% |
| Eu–Eu | 4.157 | 2 | 0.0041 | 0.0110 | 0.0212 | 0.0316 | 0.0472 | 0.0629 | 24% |
| Eu–Eu | 4.158 | 2 | 0.0041 | 0.0110 | 0.0211 | 0.0315 | 0.0471 | 0.0627 | 24% |
| Eu–Lu | 3.726 | 2 | 0.0031 | 0.0073 | 0.0139 | 0.0206 | 0.0308 | 0.0410 | 39% |
| Eu–Lu | 3.729 | 2 | 0.0032 | 0.0074 | 0.0140 | 0.0208 | 0.0310 | 0.0413 | 39% |
| Lu–Lu | 3.380 | 4 | 0.0022 | 0.0042 | 0.0077 | 0.0114 | 0.0170 | 0.0226 | 56% |
| Lu–Lu | 3.380 | 4 | 0.0022 | 0.0042 | 0.0077 | 0.0114 | 0.0170 | 0.0225 | 56% |
| Lu–Lu | 3.386 | 2 | 0.0021 | 0.0040 | 0.0073 | 0.0108 | 0.0161 | 0.0214 | 57% |
| Lu–Lu | 3.386 | 2 | 0.0021 | 0.0040 | 0.0073 | 0.0108 | 0.0161 | 0.0214 | 57% |
| Lu–Lu | 3.393 | 2 | 0.0022 | 0.0041 | 0.0076 | 0.0112 | 0.0167 | 0.0223 | 57% |
| Lu–Lu | 3.393 | 2 | 0.0022 | 0.0041 | 0.0076 | 0.0112 | 0.0167 | 0.0223 | 57% |
| Lu–Lu | 3.503 | 2 | 0.0025 | 0.0054 | 0.0102 | 0.0151 | 0.0225 | 0.0300 | 33% |
| Lu–Lu | 3.508 | 2 | 0.0026 | 0.0055 | 0.0103 | 0.0152 | 0.0227 | 0.0302 | 42% |
| Lu–Lu | 3.508 | 2 | 0.0026 | 0.0055 | 0.0103 | 0.0152 | 0.0227 | 0.0302 | 42% |
| Lu–Lu | 3.527 | 2 | 0.0024 | 0.0049 | 0.0092 | 0.0136 | 0.0202 | 0.0269 | 53% |

Where a shell is narrow, a measurement sees its thermal σ² and the static variance of its lengths added together. By kind, and split at any gap of over 0.2 Å, these are:

| Pair | Contacts in the primitive cell | Mean length (Å) | Static variance (Å²) | Thermal σ² at 20 K (Å²) | At 300 K | Range of lengths (Å) | Range of σ² at 300 K |
| --- | --- | --- | --- | --- | --- | --- | --- |
| Mg–Mg from 3.57 Å | 4 | 3.574 | 0.0000 | 0.0093 | 0.0346 | 3.573 to 3.574 | 0.0346 to 0.0347 |
| Mg–Mg from 4.01 Å | 4 | 4.014 | 0.0000 | 0.0114 | 0.0511 | 4.012 to 4.016 | 0.0510 to 0.0512 |
| Mg–Mg from 4.50 Å | 4 | 4.505 | 0.0000 | 0.0091 | 0.0310 | 4.505 to 4.506 | 0.0310 to 0.0311 |
| Eu–Mg from 3.41 Å | 28 | 3.484 | 0.0025 | 0.0056 | 0.0204 | 3.414 to 3.530 | 0.0152 to 0.0244 |
| Eu–Mg from 3.78 Å | 4 | 3.780 | 0.0000 | 0.0070 | 0.0343 | 3.778 to 3.781 | 0.0341 to 0.0345 |
| Lu–Mg | 20 | 3.301 | 0.0016 | 0.0050 | 0.0166 | 3.254 to 3.350 | 0.0140 to 0.0191 |
| Eu–Eu | 94 | 3.998 | 0.0032 | 0.0038 | 0.0270 | 3.875 to 4.158 | 0.0233 to 0.0335 |
| Eu–Lu | 4 | 3.728 | 0.0000 | 0.0031 | 0.0207 | 3.726 to 3.729 | 0.0206 to 0.0208 |
| Lu–Lu | 24 | 3.427 | 0.0036 | 0.0023 | 0.0124 | 3.380 to 3.527 | 0.0108 to 0.0152 |

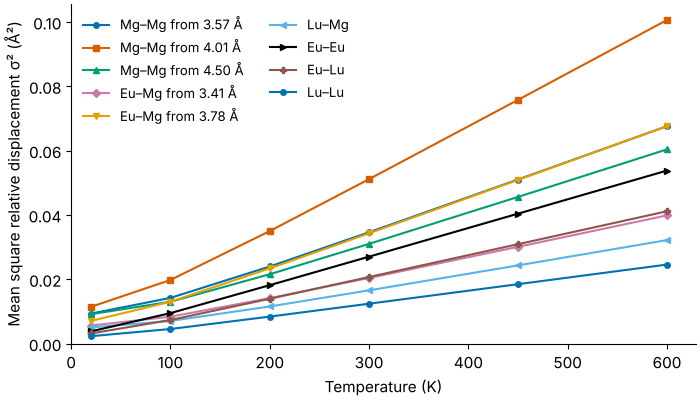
The mean σ² of each kind of near contact in F3. A stiff bond has a small value that rises slowly.

### Pair distribution

Every pair within 13.5 Å adds a Gaussian of variance σ² at its distance. With ρᵢⱼ(r) the pairs of two elements per Å and per atom, each counted from both of its atoms, ρ the atoms per Å³ and w an element's weight, G(r) = Σ wᵢ·wⱼ·ρᵢⱼ(r)/(⟨w⟩²·r) − 4πr·ρ. Here ρ = 1/37.117. For X-rays w is taken as the atomic number, and for neutrons it is the natural element's scattering length in pymatgen's table. At 300 K, in 1/Å²:

| r (Å) | X-rays | neutrons |
| --- | --- | --- |
| 1.20 | −0.41 | −0.41 |
| 1.30 | −0.44 | −0.44 |
| 1.40 | −0.47 | −0.47 |
| 1.50 | −0.51 | −0.51 |
| 1.60 | −0.54 | −0.54 |
| 1.70 | −0.58 | −0.58 |
| 1.80 | −0.61 | −0.61 |
| 1.90 | −0.64 | −0.64 |
| 2.00 | −0.68 | −0.68 |
| 2.10 | −0.71 | −0.71 |
| 2.20 | −0.74 | −0.74 |
| 2.30 | −0.78 | −0.78 |
| 2.40 | −0.81 | −0.81 |
| 2.50 | −0.85 | −0.85 |
| 2.60 | −0.88 | −0.88 |
| 2.70 | −0.91 | −0.91 |
| 2.80 | −0.95 | −0.95 |
| 2.90 | −0.98 | −0.97 |
| 3.00 | −0.98 | −0.93 |
| 3.10 | −0.85 | −0.61 |
| 3.20 | −0.23 | 0.27 |
| 3.30 | 1.13 | 1.64 |
| 3.40 | 2.03 | 2.39 |
| 3.50 | 1.39 | 1.79 |
| 3.60 | 0.55 | 0.90 |
| 3.70 | 0.67 | 0.75 |
| 3.80 | 1.82 | 1.53 |
| 3.90 | 3.18 | 2.57 |
| 4.00 | 3.56 | 2.83 |
| 4.10 | 2.52 | 1.94 |
| 4.20 | 0.87 | 0.55 |
| 4.30 | −0.40 | −0.52 |
| 4.40 | −0.98 | −1.00 |
| 4.50 | −1.07 | −1.08 |
| 4.60 | −1.08 | −1.06 |
| 4.70 | −1.16 | −1.07 |
| 4.80 | −1.23 | −1.07 |
| 4.90 | −1.20 | −1.06 |
| 5.00 | −1.17 | −1.10 |
| 5.10 | −1.16 | −1.18 |
| 5.20 | −1.11 | −1.20 |
| 5.30 | −0.94 | −1.07 |
| 5.40 | −0.56 | −0.73 |
| 5.50 | 0.01 | −0.18 |
| 5.60 | 0.58 | 0.39 |
| 5.70 | 0.86 | 0.70 |
| 5.80 | 0.70 | 0.62 |
| 5.90 | 0.21 | 0.24 |
| 6.00 | −0.27 | −0.18 |
| 6.10 | −0.66 | −0.49 |
| 6.20 | −0.96 | −0.61 |
| 6.30 | −0.96 | −0.41 |
| 6.40 | −0.53 | 0.13 |
| 6.50 | 0.16 | 0.77 |
| 6.60 | 0.86 | 1.29 |
| 6.70 | 1.60 | 1.71 |
| 6.80 | 2.31 | 2.06 |
| 6.90 | 2.61 | 2.10 |
| 7.00 | 2.23 | 1.68 |
| 7.10 | 1.35 | 0.94 |
| 7.20 | 0.40 | 0.20 |
| 7.30 | −0.40 | −0.41 |
| 7.40 | −1.07 | −0.94 |
| 7.50 | −1.60 | −1.38 |
| 7.60 | −1.84 | −1.61 |
| 7.70 | −1.70 | −1.51 |
| 7.80 | −1.17 | −1.07 |
| 7.90 | −0.42 | −0.40 |
| 8.00 | 0.14 | 0.14 |

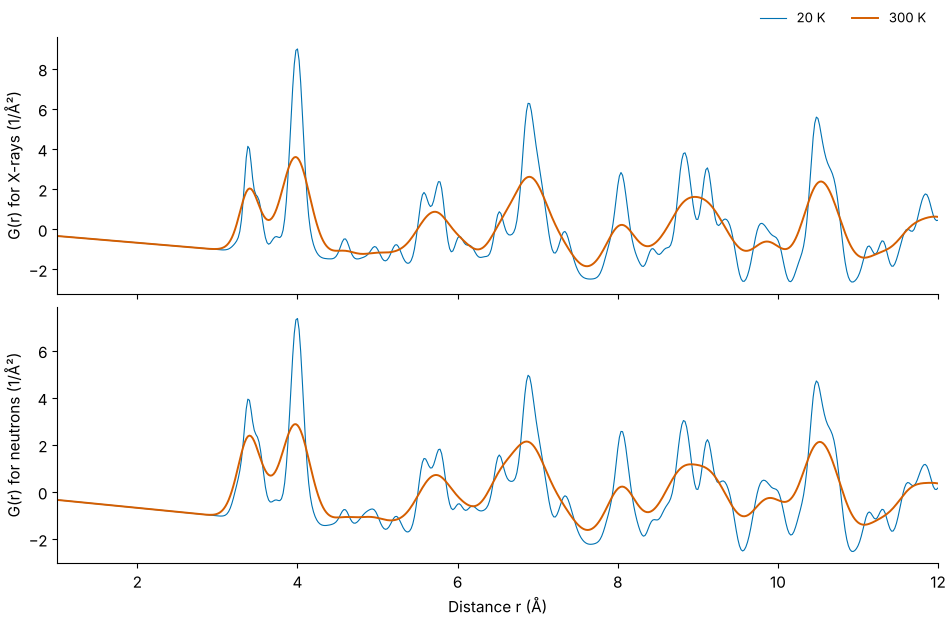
The reduced pair distribution function of F3 at 20 and 300 K, weighted for X-rays and for neutrons. The peaks' widths come from harmonic vibration alone, with no instrument's blur.

### Kinetic energies and isotopes

An atom's kinetic energy K is half of its share of every mode's energy, and its mean force constant is its mass times its mean square angular frequency. K exceeds the classical 3kT/2 by an amount that, when hot, goes as the force constant over the mass, so among one element's sites the stiffest draws the heavy isotopes most. Modes too soft to count elsewhere are given their classical energy here. For a nominal isotope one unit heavier than the element's mean mass m, whether or not it has one, ln β = (K/kT − 3/2)/(m + 1), to first order in the mass. For the first site below at 300 K that is (40.549/25.852 − 1.5)/(24.30 + 1) = 2.71×10⁻³. Between two phases at equilibrium the difference of their 1000 ln β is the vibrational part of the fractionation, per thousand. In the heaviest elements the nucleus's size matters more.

| Element | Atoms | Nearest neighbour (Å) | K at 20 K (meV) | K at 300 K | K at 600 K | Force constant (N/m) | 1000 ln β at 300 K | At 600 K |
| --- | --- | --- | --- | --- | --- | --- | --- | --- |
| Mg | 2 | 3.432 | 14.125 | 40.549 | 78.448 | 34 | 2.71 | 0.68 |
| Mg | 2 | 3.254 | 16.019 | 41.033 | 78.694 | 44 | 3.45 | 0.87 |
| Mg | 2 | 3.254 | 16.035 | 41.037 | 78.696 | 44 | 3.45 | 0.87 |
| Eu | 2 | 3.432 | 5.962 | 39.104 | 77.720 | 39 | 0.08 | 0.02 |
| Eu | 2 | 3.947 | 5.573 | 39.041 | 77.688 | 32 | 0.07 | 0.02 |
| Eu | 2 | 3.949 | 5.570 | 39.041 | 77.688 | 32 | 0.07 | 0.02 |
| Eu | 2 | 3.947 | 5.556 | 39.040 | 77.687 | 32 | 0.07 | 0.02 |
| Eu | 2 | 3.434 | 5.948 | 39.102 | 77.719 | 39 | 0.08 | 0.02 |
| Eu | 2 | 3.415 | 5.881 | 39.089 | 77.712 | 38 | 0.08 | 0.02 |
| Eu | 2 | 3.945 | 5.570 | 39.041 | 77.688 | 32 | 0.07 | 0.02 |
| Eu | 2 | 3.414 | 5.892 | 39.090 | 77.713 | 38 | 0.08 | 0.02 |
| Eu | 2 | 3.939 | 5.573 | 39.042 | 77.688 | 32 | 0.07 | 0.02 |
| Lu | 2 | 3.254 | 7.285 | 39.275 | 77.805 | 69 | 0.11 | 0.03 |
| Lu | 2 | 3.254 | 7.286 | 39.275 | 77.805 | 69 | 0.11 | 0.03 |
| Lu | 2 | 3.350 | 7.786 | 39.338 | 77.837 | 78 | 0.12 | 0.03 |

## Limits

The motion is harmonic, so the peaks are symmetric. These values have no error bar of their own. The potential has no spins, so magnetic order, its heat capacity and its coupling to the lattice are left out. Neutrons are strongly absorbed by natural Eu, and that absorption is left out.
